# The electronic properties of each polymorph of SmMgScInF11

The nominal charges in SmMgScInF11 are Sm +3, Mg +2, Sc +3, In +3 and F -1. A search with a learned interatomic potential found its low states, of which a few were chosen to stand for the rest. The states were relaxed in DFT (VASP 6.6.1, r²SCAN+rVV10, PAW, a cutoff of 600 eV, no spin-orbit coupling and no U), keeping their symmetry. They were picked by the potential's energies, as the lowest states of the close polymorphs and of some unlike ones, with samples of the orderings, so some low states are left out. The relaxations used a coarser k-mesh than the final energies and bands. The 4f electrons of Sm were held in the core. A structure is given by its space group, its conventional cell in Å and degrees, and one atom of each site, with its Wyckoff position and fractional coordinates. Wave vectors and meshes refer to the primitive cell that was calculated, which isn't always the one printed. An atom's neighbours are those within 1.2 times the distance of its nearest, with each distance scaled by the two atoms' covalent radii, and any within the sum of those radii.

The states, with their space group (at a looser tolerance than in the listed structures), their energy in meV per atom above the lowest in DFT and in the learned potential, their volume in Å³/atom, and their r²SCAN+rVV10 gap in eV:
F1-1 (one ordering of polymorph F1), C2/c: 0.0, 0.0, 12.88, 6.34
F2-67 (an ordering of polymorph F2), P1: +10.6, +2.3, 13.50, 6.05
F2-1 (one ordering of polymorph F2), P1: +11.4, +1.3, 13.48, 6.53
F3-1 (one ordering of polymorph F3), Pc: +11.9, +3.4, 13.46, 6.38
F3-4 (an ordering of polymorph F3), P1: +12.3, +3.9, 13.44, 6.42
F3-15 (an ordering of polymorph F3), P1: +12.8, +4.4, 13.42, 6.48
F3-18 (an ordering of polymorph F3), P1: +13.3, +4.9, 13.42, 6.54
S463 (an ordered state), P1: +21.5, +11.9, 13.56, 6.08
F2-168 (an ordering of polymorph F2), P1: +21.8, +12.7, 13.59, 6.29, not fully relaxed
F1-22 (an ordering of polymorph F1), P1: +24.6, +5.4, 13.13, 5.72
S1945 (an ordered state of polymorph S2062), Cc: +27.6, +24.2, 13.08, 6.43
S1060 (an ordered state), P1: +28.2, +17.1, 13.87, 6.20
S1421 (an ordered state), Cm: +35.6, +19.5, 14.06, 6.49
F1-SQS (a special quasirandom structure of polymorph F1), P1: +39.6, +34.7, 13.30, 5.37
F2-361 (an ordering of polymorph F2), P1: +40.4, +18.7, 13.63, 5.75

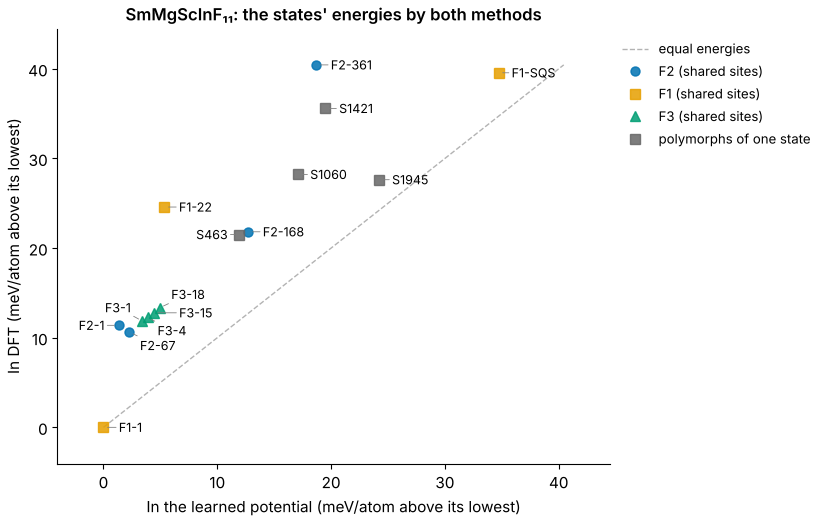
The static energies of the 15 states calculated in r²SCAN+rVV10 against the learned potential's, by polymorph. Both put F1-1 lowest. After a common shift the two differ by 5.4 meV/atom, as a root mean square.

## Each polymorph's properties

Each polymorph has its own properties, averaged over its own orderings and no others. An ordering's share is the potential's, for all the orderings that it stands for, times the Boltzmann factor of what DFT changes in the energy of its cell. Where one ordering's DFT energy is rough, its polymorph keeps the potential's shares, and DFT moves no weight. An error of 1 meV per atom in a large cell is several kT, so DFT's shares can fall on one ordering by chance, and the average under the potential's own shares follows in brackets. The spread is that over the orderings. The polymorphs' properties are for static structures, with no thermal expansion and no shift of the gap by vibrations.

Polymorph F1 at 100 K: F1-1 100%. That is 1.0 effective orderings, and the weights are the potential's.
volume: 12.88 Å³/atom
r²SCAN+rVV10 gap: 6.336 eV
r²SCAN+rVV10 direct gap: 6.336 eV
mean inverse hole mass: 0.07 per electron mass
mean inverse electron mass: 1.03 per electron mass

Polymorph F1 at 200 K: F1-1 100%. That is 1.0 effective orderings, and DFT moved under 0.05% of the weight.
volume: 12.88 Å³/atom
r²SCAN+rVV10 gap: 6.336 eV, spread 0.000 (6.335)
r²SCAN+rVV10 direct gap: 6.336 eV, spread 0.000 (6.335)
mean inverse hole mass: 0.07 per electron mass
mean inverse electron mass: 1.03 per electron mass

Polymorph F1 at 300 K: F1-1 100%. That is 1.0 effective orderings, and DFT moved 3.4% of the weight.
volume: 12.88 Å³/atom, spread 0.00 (12.89)
r²SCAN+rVV10 gap: 6.336 eV, spread 0.000 (6.315)
r²SCAN+rVV10 direct gap: 6.336 eV, spread 0.000 (6.315)
mean inverse hole mass: 0.07 per electron mass, spread 0.00 (0.07)
mean inverse electron mass: 1.03 per electron mass, spread 0.00 (1.02)

Polymorph F1 at 450 K: F1-1 100%. That is 1.0 effective orderings, and DFT moved 53% of the weight.
volume: 12.88 Å³/atom, spread 0.00 (13.02)
r²SCAN+rVV10 gap: 6.336 eV, spread 0.000 (6.005)
r²SCAN+rVV10 direct gap: 6.336 eV, spread 0.000 (6.007)
mean inverse hole mass: 0.07 per electron mass, spread 0.00 (0.06)
mean inverse electron mass: 1.03 per electron mass, spread 0.00 (0.99)

Polymorph F1 at 600 K: F1-1 100%. That is 1.0 effective orderings, and DFT moved 86% of the weight.
volume: 12.88 Å³/atom, spread 0.00 (13.10)
r²SCAN+rVV10 gap: 6.336 eV, spread 0.000 (5.802)
r²SCAN+rVV10 direct gap: 6.336 eV, spread 0.000 (5.806)
mean inverse hole mass: 0.07 per electron mass, spread 0.00 (0.05)
mean inverse electron mass: 1.03 per electron mass, spread 0.00 (0.97)

Polymorph F1 at 750 K: F1-1 100%. That is 1.0 effective orderings, and DFT moved 94% of the weight.
volume: 12.88 Å³/atom, spread 0.00 (13.12)
r²SCAN+rVV10 gap: 6.336 eV, spread 0.000 (5.751)
r²SCAN+rVV10 direct gap: 6.336 eV, spread 0.000 (5.755)
mean inverse hole mass: 0.07 per electron mass, spread 0.00 (0.04)
mean inverse electron mass: 1.03 per electron mass, spread 0.00 (0.97)

Polymorph F1 at 900 K: F1-1 100%. That is 1.0 effective orderings, and DFT moved 97% of the weight.
volume: 12.88 Å³/atom, spread 0.00 (13.12)
r²SCAN+rVV10 gap: 6.336 eV, spread 0.002 (5.734)
r²SCAN+rVV10 direct gap: 6.336 eV, spread 0.002 (5.738)
mean inverse hole mass: 0.07 per electron mass, spread 0.00 (0.04)
mean inverse electron mass: 1.03 per electron mass, spread 0.00 (0.96)

Polymorph F1 at 1050 K: F1-1 100%. That is 1.0 effective orderings, and DFT moved 98% of the weight.
volume: 12.88 Å³/atom, spread 0.00 (13.13)
r²SCAN+rVV10 gap: 6.335 eV, spread 0.008 (5.728)
r²SCAN+rVV10 direct gap: 6.335 eV, spread 0.008 (5.732)
mean inverse hole mass: 0.07 per electron mass, spread 0.00 (0.04)
mean inverse electron mass: 1.03 per electron mass, spread 0.00 (0.96)

Polymorph F1 at 1200 K: F1-1 100%. That is 1.0 effective orderings, and DFT moved 99% of the weight.
volume: 12.88 Å³/atom, spread 0.01 (13.13)
r²SCAN+rVV10 gap: 6.335 eV, spread 0.021 (5.724)
r²SCAN+rVV10 direct gap: 6.335 eV, spread 0.021 (5.728)
mean inverse hole mass: 0.07 per electron mass, spread 0.00 (0.04)
mean inverse electron mass: 1.03 per electron mass, spread 0.00 (0.96)

Polymorph F1 at 1500 K: F1-1 98%, F1-22 1.8%. That is 1.0 effective orderings, and DFT moved 97% of the weight.
volume: 12.89 Å³/atom, spread 0.03 (13.13)
r²SCAN+rVV10 gap: 6.324 eV, spread 0.083 (5.721)
r²SCAN+rVV10 direct gap: 6.324 eV, spread 0.082 (5.725)
mean inverse hole mass: 0.07 per electron mass, spread 0.00 (0.04)
mean inverse electron mass: 1.02 per electron mass, spread 0.01 (0.96)

Polymorph F1 at 1800 K: F1-1 88%, F1-22 12%. That is 1.3 effective orderings, and DFT moved 88% of the weight.
volume: 12.91 Å³/atom, spread 0.08 (13.13)
r²SCAN+rVV10 gap: 6.263 eV, spread 0.199 (5.719)
r²SCAN+rVV10 direct gap: 6.264 eV, spread 0.198 (5.723)
mean inverse hole mass: 0.07 per electron mass, spread 0.01 (0.04)
mean inverse electron mass: 1.02 per electron mass, spread 0.02 (0.96)

Polymorph F2 at 100 K: F2-67 100%. That is 1.0 effective orderings, and DFT moved 91% of the weight.
volume: 13.50 Å³/atom, spread 0.00 (13.48)
r²SCAN+rVV10 gap: 6.047 eV, spread 0.018 (6.486)
r²SCAN+rVV10 direct gap: 6.064 eV, spread 0.019 (6.534)
mean inverse hole mass: 0.05 per electron mass, spread 0.00 (0.09)
mean inverse electron mass: 1.01 per electron mass, spread 0.00 (1.09)

Polymorph F2 at 200 K: F2-67 97%, F2-1 2.6%. That is 1.1 effective orderings, and DFT moved 67% of the weight.
volume: 13.50 Å³/atom, spread 0.00 (13.49)
r²SCAN+rVV10 gap: 6.059 eV, spread 0.077 (6.384)
r²SCAN+rVV10 direct gap: 6.076 eV, spread 0.083 (6.424)
mean inverse hole mass: 0.05 per electron mass, spread 0.01 (0.08)
mean inverse electron mass: 1.01 per electron mass, spread 0.01 (1.07)

Polymorph F2 at 300 K: F2-67 94%, F2-1 6.3%. That is 1.1 effective orderings, and DFT moved 50% of the weight.
volume: 13.50 Å³/atom, spread 0.00 (13.49)
r²SCAN+rVV10 gap: 6.077 eV, spread 0.117 (6.321)
r²SCAN+rVV10 direct gap: 6.096 eV, spread 0.126 (6.356)
mean inverse hole mass: 0.05 per electron mass, spread 0.01 (0.07)
mean inverse electron mass: 1.01 per electron mass, spread 0.02 (1.06)

Polymorph F2 at 450 K: F2-67 89%, F2-1 11%. That is 1.2 effective orderings, and DFT moved 36% of the weight.
volume: 13.50 Å³/atom, spread 0.01 (13.49)
r²SCAN+rVV10 gap: 6.098 eV, spread 0.149 (6.271)
r²SCAN+rVV10 direct gap: 6.118 eV, spread 0.160 (6.303)
mean inverse hole mass: 0.05 per electron mass, spread 0.01 (0.07)
mean inverse electron mass: 1.02 per electron mass, spread 0.03 (1.05)

Polymorph F2 at 600 K: F2-67 86%, F2-1 14%. That is 1.3 effective orderings, and DFT moved 27% of the weight.
volume: 13.50 Å³/atom, spread 0.01 (13.49)
r²SCAN+rVV10 gap: 6.113 eV, spread 0.166 (6.245)
r²SCAN+rVV10 direct gap: 6.134 eV, spread 0.177 (6.276)
mean inverse hole mass: 0.05 per electron mass, spread 0.02 (0.07)
mean inverse electron mass: 1.02 per electron mass, spread 0.03 (1.05)

Polymorph F2 at 750 K: F2-67 83%, F2-1 15%, F2-168 1.1%. That is 1.4 effective orderings, and DFT moved 22% of the weight.
volume: 13.50 Å³/atom, spread 0.01 (13.49)
r²SCAN+rVV10 gap: 6.124 eV, spread 0.175 (6.230)
r²SCAN+rVV10 direct gap: 6.146 eV, spread 0.188 (6.259)
mean inverse hole mass: 0.06 per electron mass, spread 0.02 (0.07)
mean inverse electron mass: 1.02 per electron mass, spread 0.03 (1.04)

Polymorph F2 at 900 K: F2-67 80%, F2-1 16%, F2-168 3.5%. That is 1.5 effective orderings, and DFT moved 19% of the weight.
volume: 13.50 Å³/atom, spread 0.02 (13.50)
r²SCAN+rVV10 gap: 6.135 eV, spread 0.181 (6.219)
r²SCAN+rVV10 direct gap: 6.156 eV, spread 0.193 (6.246)
mean inverse hole mass: 0.06 per electron mass, spread 0.02 (0.06)
mean inverse electron mass: 1.02 per electron mass, spread 0.03 (1.04)

Polymorph F2 at 1050 K: F2-67 75%, F2-1 17%, F2-168 7.8%. That is 1.7 effective orderings, and DFT moved 17% of the weight.
volume: 13.50 Å³/atom, spread 0.03 (13.51)
r²SCAN+rVV10 gap: 6.146 eV, spread 0.183 (6.207)
r²SCAN+rVV10 direct gap: 6.167 eV, spread 0.195 (6.232)
mean inverse hole mass: 0.05 per electron mass, spread 0.02 (0.06)
mean inverse electron mass: 1.03 per electron mass, spread 0.03 (1.04)

Polymorph F2 at 1200 K: F2-67 70%, F2-1 16%, F2-168 14%. That is 1.9 effective orderings, and DFT moved 17% of the weight.
volume: 13.51 Å³/atom, spread 0.03 (13.52)
r²SCAN+rVV10 gap: 6.159 eV, spread 0.183 (6.188)
r²SCAN+rVV10 direct gap: 6.179 eV, spread 0.194 (6.210)
mean inverse hole mass: 0.05 per electron mass, spread 0.02 (0.06)
mean inverse electron mass: 1.03 per electron mass, spread 0.03 (1.05)

Polymorph F2 at 1500 K: F2-67 57%, F2-168 28%, F2-1 14%. That is 2.4 effective orderings, and DFT moved 25% of the weight.
volume: 13.52 Å³/atom, spread 0.05 (13.55)
r²SCAN+rVV10 gap: 6.184 eV, spread 0.178 (6.120)
r²SCAN+rVV10 direct gap: 6.201 eV, spread 0.186 (6.134)
mean inverse hole mass: 0.05 per electron mass, spread 0.02 (0.06)
mean inverse electron mass: 1.03 per electron mass, spread 0.03 (1.07)

Polymorph F2 at 1800 K: F2-67 45%, F2-168 42%, F2-1 12%, F2-361 1.7%. That is 2.6 effective orderings, and DFT moved 40% of the weight.
volume: 13.54 Å³/atom, spread 0.05 (13.58)
r²SCAN+rVV10 gap: 6.201 eV, spread 0.174 (6.035)
r²SCAN+rVV10 direct gap: 6.214 eV, spread 0.179 (6.043)
mean inverse hole mass: 0.05 per electron mass, spread 0.02 (0.06)
mean inverse electron mass: 1.04 per electron mass, spread 0.03 (1.09)

Polymorph F3 at 100 K: F3-4 49%, F3-1 46%, F3-15 4.1%. That is 2.2 effective orderings, and DFT moved 9.4% of the weight.
volume: 13.45 Å³/atom, spread 0.01 (13.45)
r²SCAN+rVV10 gap: 6.405 eV, spread 0.028 (6.400)
r²SCAN+rVV10 direct gap: 6.405 eV, spread 0.028 (6.400)
mean inverse hole mass: 0.14 per electron mass, spread 0.02 (0.14)
mean inverse electron mass: 1.08 per electron mass, spread 0.02 (1.08)

Polymorph F3 at 200 K: F3-4 60%, F3-15 24%, F3-1 14%, F3-18 1.4%. That is 2.3 effective orderings, and DFT moved 3.0% of the weight.
volume: 13.44 Å³/atom, spread 0.01 (13.44)
r²SCAN+rVV10 gap: 6.433 eV, spread 0.034 (6.429)
r²SCAN+rVV10 direct gap: 6.434 eV, spread 0.036 (6.431)
mean inverse hole mass: 0.11 per electron mass, spread 0.04 (0.12)
mean inverse electron mass: 1.07 per electron mass, spread 0.02 (1.07)

Polymorph F3 at 300 K: F3-4 53%, F3-15 35%, F3-1 7.7%, F3-18 4.3%. That is 2.4 effective orderings, and DFT moved 2.4% of the weight.
volume: 13.43 Å³/atom, spread 0.01 (13.43)
r²SCAN+rVV10 gap: 6.445 eV, spread 0.037 (6.443)
r²SCAN+rVV10 direct gap: 6.447 eV, spread 0.039 (6.445)
mean inverse hole mass: 0.10 per electron mass, spread 0.04 (0.10)
mean inverse electron mass: 1.06 per electron mass, spread 0.02 (1.06)

Polymorph F3 at 450 K: F3-4 45%, F3-15 42%, F3-18 8.2%, F3-1 4.7%. That is 2.6 effective orderings, and DFT moved 1.7% of the weight.
volume: 13.43 Å³/atom, spread 0.01 (13.43)
r²SCAN+rVV10 gap: 6.455 eV, spread 0.039 (6.454)
r²SCAN+rVV10 direct gap: 6.457 eV, spread 0.042 (6.456)
mean inverse hole mass: 0.09 per electron mass, spread 0.04 (0.09)
mean inverse electron mass: 1.06 per electron mass, spread 0.01 (1.06)

Polymorph F3 at 600 K: F3-15 45%, F3-4 40%, F3-18 11%, F3-1 3.6%. That is 2.6 effective orderings, and DFT moved 1.2% of the weight.
volume: 13.43 Å³/atom, spread 0.01 (13.43)
r²SCAN+rVV10 gap: 6.460 eV, spread 0.040 (6.459)
r²SCAN+rVV10 direct gap: 6.463 eV, spread 0.043 (6.462)
mean inverse hole mass: 0.09 per electron mass, spread 0.04 (0.09)
mean inverse electron mass: 1.06 per electron mass, spread 0.01 (1.06)

Polymorph F3 at 750 K: F3-15 47%, F3-4 37%, F3-18 13%, F3-1 3.1%. That is 2.7 effective orderings, and DFT moved 1.0% of the weight.
volume: 13.43 Å³/atom, spread 0.01 (13.43)
r²SCAN+rVV10 gap: 6.463 eV, spread 0.041 (6.463)
r²SCAN+rVV10 direct gap: 6.466 eV, spread 0.043 (6.466)
mean inverse hole mass: 0.08 per electron mass, spread 0.04 (0.09)
mean inverse electron mass: 1.05 per electron mass, spread 0.01 (1.05)

Polymorph F3 at 900 K: F3-15 47%, F3-4 35%, F3-18 15%, F3-1 2.7%. That is 2.7 effective orderings, and DFT moved 0.8% of the weight.
volume: 13.43 Å³/atom, spread 0.01 (13.43)
r²SCAN+rVV10 gap: 6.466 eV, spread 0.042 (6.465)
r²SCAN+rVV10 direct gap: 6.469 eV, spread 0.044 (6.469)
mean inverse hole mass: 0.08 per electron mass, spread 0.04 (0.08)
mean inverse electron mass: 1.05 per electron mass, spread 0.01 (1.05)

Polymorph F3 at 1050 K: F3-15 48%, F3-4 34%, F3-18 16%, F3-1 2.5%. That is 2.7 effective orderings, and DFT moved 0.7% of the weight.
volume: 13.43 Å³/atom, spread 0.01 (13.43)
r²SCAN+rVV10 gap: 6.468 eV, spread 0.042 (6.467)
r²SCAN+rVV10 direct gap: 6.471 eV, spread 0.044 (6.471)
mean inverse hole mass: 0.08 per electron mass, spread 0.04 (0.08)
mean inverse electron mass: 1.05 per electron mass, spread 0.01 (1.05)

Polymorph F3 at 1200 K: F3-15 48%, F3-4 33%, F3-18 17%, F3-1 2.3%. That is 2.7 effective orderings, and DFT moved 0.6% of the weight.
volume: 13.43 Å³/atom, spread 0.01 (13.43)
r²SCAN+rVV10 gap: 6.469 eV, spread 0.042 (6.469)
r²SCAN+rVV10 direct gap: 6.472 eV, spread 0.044 (6.472)
mean inverse hole mass: 0.08 per electron mass, spread 0.04 (0.08)
mean inverse electron mass: 1.05 per electron mass, spread 0.01 (1.05)

Polymorph F3 at 1500 K: F3-15 48%, F3-4 31%, F3-18 18%, F3-1 2.1%. That is 2.7 effective orderings, and DFT moved 0.5% of the weight.
volume: 13.43 Å³/atom, spread 0.01 (13.43)
r²SCAN+rVV10 gap: 6.471 eV, spread 0.042 (6.471)
r²SCAN+rVV10 direct gap: 6.474 eV, spread 0.044 (6.474)
mean inverse hole mass: 0.08 per electron mass, spread 0.04 (0.08)
mean inverse electron mass: 1.05 per electron mass, spread 0.01 (1.05)

Polymorph F3 at 1800 K: F3-15 49%, F3-4 30%, F3-18 19%, F3-1 2.0%. That is 2.7 effective orderings, and DFT moved 0.4% of the weight.
volume: 13.43 Å³/atom, spread 0.01 (13.43)
r²SCAN+rVV10 gap: 6.472 eV, spread 0.043 (6.472)
r²SCAN+rVV10 direct gap: 6.475 eV, spread 0.045 (6.475)
mean inverse hole mass: 0.08 per electron mass, spread 0.03 (0.08)
mean inverse electron mass: 1.05 per electron mass, spread 0.01 (1.05)

Polymorph S463, which is taken as one ordered structure:
volume: 13.56 Å³/atom
r²SCAN+rVV10 gap: 6.081 eV
r²SCAN+rVV10 direct gap: 6.083 eV
mean inverse hole mass: 0.17 per electron mass
mean inverse electron mass: 1.09 per electron mass

Polymorph S2062, which is taken as one ordered structure, from its state S1945:
volume: 13.08 Å³/atom
r²SCAN+rVV10 gap: 6.426 eV
r²SCAN+rVV10 direct gap: 6.439 eV
mean inverse hole mass: 0.12 per electron mass
mean inverse electron mass: 1.25 per electron mass

Polymorph S1060, which is taken as one ordered structure:
volume: 13.87 Å³/atom
r²SCAN+rVV10 gap: 6.197 eV
r²SCAN+rVV10 direct gap: 6.204 eV
mean inverse hole mass: 0.03 per electron mass
mean inverse electron mass: 1.17 per electron mass

Polymorph S1421, which is taken as one ordered structure:
volume: 14.06 Å³/atom
r²SCAN+rVV10 gap: 6.489 eV
r²SCAN+rVV10 direct gap: 6.489 eV
mean inverse hole mass: 0.34 per electron mass
mean inverse electron mass: 1.28 per electron mass

The average r²SCAN+rVV10 gap of polymorph F2 at 300 K, as each ordering's share times its value:
F2-67: 0.9370 × 6.047 = 5.6657
F2-1: 0.0630 × 6.529 = 0.4112
The sum is 6.0769 over shares of 1.0000, which gives 6.077 eV.

The average r²SCAN+rVV10 gap of polymorph F2 at 900 K, as each ordering's share times its value:
F2-67: 0.7998 × 6.047 = 4.8361
F2-1: 0.1647 × 6.529 = 1.0754
F2-168: 0.0355 × 6.290 = 0.2231
The sum is 6.1345 over shares of 1.0000, which gives 6.135 eV.

The average r²SCAN+rVV10 gap of polymorph F3 at 300 K, as each ordering's share times its value:
F3-4: 0.5262 × 6.425 = 3.3807
F3-15: 0.3542 × 6.478 = 2.2945
F3-1: 0.0768 × 6.377 = 0.4896
F3-18: 0.0428 × 6.542 = 0.2799
The sum is 6.4446 over shares of 1.0000, which gives 6.445 eV.

The average r²SCAN+rVV10 gap of polymorph F3 at 900 K, as each ordering's share times its value:
F3-15: 0.4736 × 6.478 = 3.0679
F3-4: 0.3528 × 6.425 = 2.2666
F3-18: 0.1465 × 6.542 = 0.9584
F3-1: 0.0271 × 6.377 = 0.1731
The sum is 6.4660 over shares of 1.0000, which gives 6.466 eV.

The mean density of states of polymorph F2 at 300 K, per eV and atom, every 0.2 eV from -8 eV, with each ordering's valence top or Fermi level at 0:
0.00 0.00 0.00 0.00 0.00 0.00 0.00 0.00 0.00 0.00 0.00 0.00 0.00 0.00 0.00 0.04 0.10 0.18 0.16 0.13 0.06 0.13 0.39 0.56 0.69 0.83 0.71 0.73 0.99 1.13 1.09 1.17 1.23 1.41 1.66 1.77 1.68 1.80 1.87 1.08 0.40 0.02 0.00 0.00 0.00 0.00 0.00 0.00 0.00 0.00 0.00 0.00 0.00 0.00 0.00 0.00 0.00 0.00 0.00 0.00 0.00 0.00 0.00 0.00 0.00 0.00 0.00 0.00 0.00 0.00 0.01 0.02 0.03 0.05 0.06 0.31 0.43 0.61 0.35 0.35 0.43 0.29 0.31 0.46 0.45 0.39 0.31 0.13 0.28 0.28 0.30 0.33 0.28 0.28 0.24 0.24 0.20 0.24 0.31 0.30 0.33 0.34 0.30 0.28 0.29 0.24 0.26 0.23 0.22 0.20 0.23

The mean density of states of polymorph F2 at 900 K, per eV and atom, every 0.2 eV from -8 eV, with each ordering's valence top or Fermi level at 0:
0.00 0.00 0.00 0.00 0.00 0.00 0.00 0.00 0.00 0.00 0.00 0.00 0.00 0.00 0.00 0.04 0.10 0.18 0.18 0.13 0.05 0.13 0.39 0.57 0.69 0.82 0.72 0.71 0.98 1.12 1.10 1.18 1.24 1.40 1.65 1.77 1.68 1.80 1.85 1.10 0.40 0.02 0.00 0.00 0.00 0.00 0.00 0.00 0.00 0.00 0.00 0.00 0.00 0.00 0.00 0.00 0.00 0.00 0.00 0.00 0.00 0.00 0.00 0.00 0.00 0.00 0.00 0.00 0.00 0.00 0.01 0.02 0.03 0.05 0.06 0.33 0.44 0.62 0.36 0.32 0.40 0.28 0.31 0.46 0.49 0.40 0.30 0.13 0.28 0.29 0.31 0.32 0.29 0.28 0.24 0.23 0.20 0.23 0.30 0.29 0.32 0.33 0.30 0.29 0.28 0.24 0.26 0.23 0.22 0.20

The mean density of states of polymorph F1 at 300 K, per eV and atom, every 0.2 eV from -8 eV, with each ordering's valence top or Fermi level at 0:
0.00 0.00 0.00 0.00 0.00 0.00 0.00 0.00 0.00 0.00 0.00 0.00 0.00 0.00 0.00 0.00 0.00 0.02 0.25 0.26 0.22 0.24 0.32 0.62 0.85 0.82 0.96 1.02 1.05 1.06 1.10 0.95 1.12 1.23 1.44 1.65 1.64 1.65 1.65 1.17 0.67 0.03 0.00 0.00 0.00 0.00 0.00 0.00 0.00 0.00 0.00 0.00 0.00 0.00 0.00 0.00 0.00 0.00 0.00 0.00 0.00 0.00 0.00 0.00 0.00 0.00 0.00 0.00 0.00 0.00 0.00 0.00 0.02 0.05 0.06 0.39 0.88 0.26 0.06 0.26 0.54 0.45 0.05 0.31 0.69 0.55 0.10 0.12 0.40 0.38 0.36 0.27 0.25 0.32 0.34 0.24 0.26 0.32 0.26 0.20 0.22 0.20 0.22 0.20 0.25 0.25 0.20 0.21 0.20 0.20 0.23

The mean density of states of polymorph F1 at 900 K, per eV and atom, every 0.2 eV from -8 eV, with each ordering's valence top or Fermi level at 0:
0.00 0.00 0.00 0.00 0.00 0.00 0.00 0.00 0.00 0.00 0.00 0.00 0.00 0.00 0.00 0.00 0.00 0.02 0.25 0.26 0.22 0.24 0.32 0.62 0.85 0.82 0.96 1.02 1.05 1.06 1.10 0.95 1.12 1.23 1.44 1.65 1.64 1.65 1.65 1.17 0.67 0.03 0.00 0.00 0.00 0.00 0.00 0.00 0.00 0.00 0.00 0.00 0.00 0.00 0.00 0.00 0.00 0.00 0.00 0.00 0.00 0.00 0.00 0.00 0.00 0.00 0.00 0.00 0.00 0.00 0.00 0.00 0.02 0.05 0.06 0.39 0.88 0.26 0.06 0.26 0.54 0.45 0.05 0.31 0.69 0.55 0.10 0.12 0.40 0.38 0.36 0.27 0.25 0.32 0.34 0.24 0.26 0.32 0.26 0.20 0.22 0.20 0.22 0.20 0.25 0.25 0.20 0.21 0.20 0.20 0.23

The mean density of states of polymorph F3 at 300 K, per eV and atom, every 0.2 eV from -8 eV, with each ordering's valence top or Fermi level at 0:
0.00 0.00 0.00 0.00 0.00 0.00 0.00 0.00 0.00 0.00 0.00 0.00 0.00 0.00 0.00 0.00 0.00 0.01 0.15 0.13 0.11 0.13 0.14 0.25 0.35 0.43 0.77 0.94 0.98 1.06 1.05 1.23 1.32 1.37 1.44 1.47 1.71 1.91 2.11 2.01 0.89 0.03 0.00 0.00 0.00 0.00 0.00 0.00 0.00 0.00 0.00 0.00 0.00 0.00 0.00 0.00 0.00 0.00 0.00 0.00 0.00 0.00 0.00 0.00 0.00 0.00 0.00 0.00 0.00 0.00 0.00 0.00 0.01 0.05 0.08 0.04 0.08 0.17 0.62 0.67 0.57 0.22 0.14 0.42 0.26 0.03 0.24 0.41 0.41 0.36 0.38 0.48 0.46 0.37 0.31 0.27 0.30 0.31 0.35 0.31 0.28 0.26 0.23 0.22 0.21 0.22 0.23 0.24 0.23 0.24 0.20

The mean density of states of polymorph F3 at 900 K, per eV and atom, every 0.2 eV from -8 eV, with each ordering's valence top or Fermi level at 0:
0.00 0.00 0.00 0.00 0.00 0.00 0.00 0.00 0.00 0.00 0.00 0.00 0.00 0.00 0.00 0.00 0.00 0.01 0.13 0.14 0.11 0.13 0.14 0.25 0.35 0.41 0.78 0.94 0.99 1.06 1.04 1.20 1.31 1.38 1.45 1.47 1.69 1.91 2.13 2.02 0.92 0.04 0.00 0.00 0.00 0.00 0.00 0.00 0.00 0.00 0.00 0.00 0.00 0.00 0.00 0.00 0.00 0.00 0.00 0.00 0.00 0.00 0.00 0.00 0.00 0.00 0.00 0.00 0.00 0.00 0.00 0.00 0.01 0.04 0.09 0.04 0.08 0.20 0.63 0.66 0.56 0.21 0.14 0.41 0.27 0.02 0.22 0.42 0.43 0.37 0.35 0.46 0.47 0.37 0.30 0.27 0.30 0.31 0.34 0.31 0.28 0.26 0.23 0.22 0.21 0.22 0.23 0.24 0.23 0.24 0.19

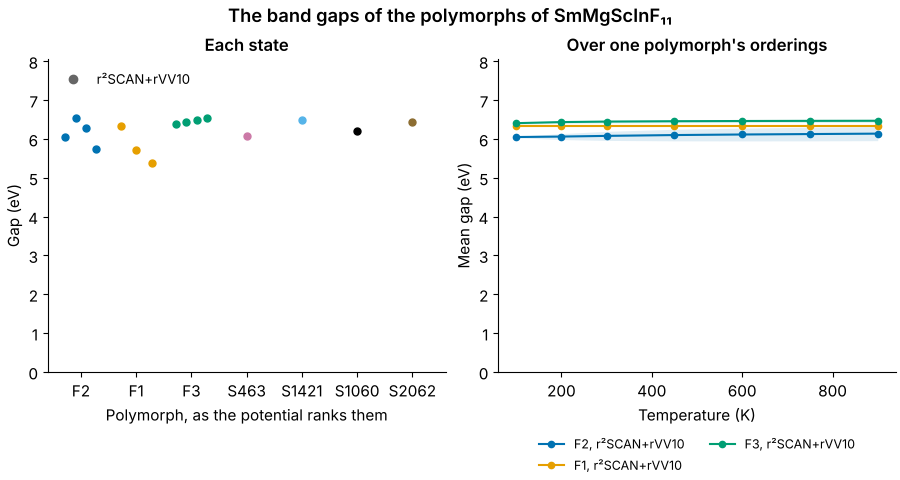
Left, the gaps of each polymorph's states that have DFT; in r²SCAN+rVV10 F2 has 5.75 to 6.53 eV. Right, each polymorph with shared sites averaged over its own static orderings alone, with their spread shaded. In r²SCAN+rVV10 F2 has 6.08 eV at 300 K and 6.13 at 900 K; F1 has 6.34 eV at 300 K and 6.34 at 900 K; F3 has 6.44 eV at 300 K and 6.47 at 900 K.

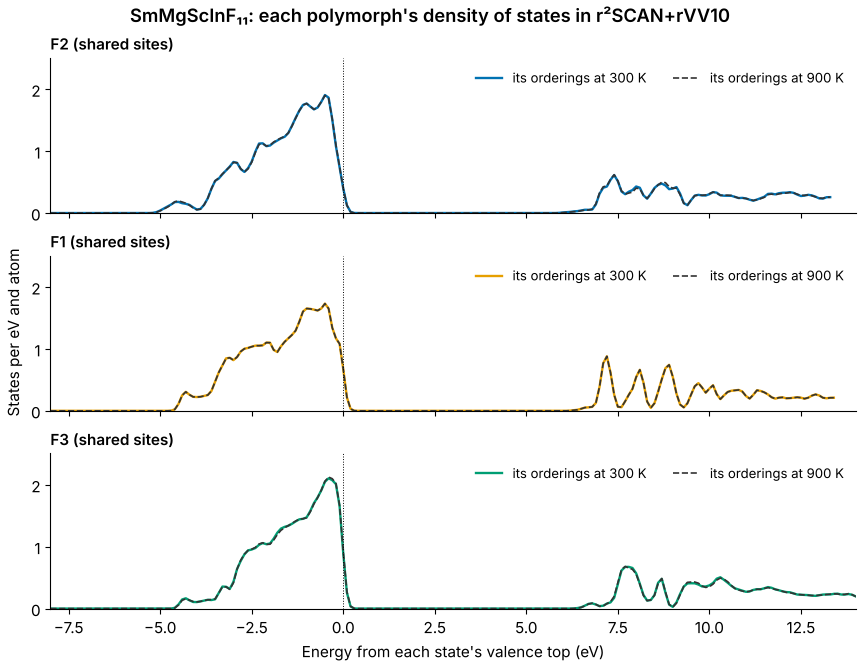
The density of states of F2, F1 and F3, the lowest 3 polymorphs in the potential at 300 K that have DFT. F2, F1 and F3 are each averaged over its own static orderings, as weighted at 300 and 900 K. Each state's valence top is put at 0, and each is smeared by 0.1 eV.
